# Powder patterns and thermal motion: Co12PbO19, polymorph S1

DFT here is VASP in r²SCAN+rVV10.

The nominal charges in Co12PbO19 are Co +3, Pb +2 and O -2.

The phonons here are calculated in the learned interatomic potential that was used for the structure search.

A powder pattern is how a laboratory would recognise the phase. The lines' places follow from the cell by Bragg's law, λ = 2d sin θ, and their strengths from the structure factor F = Σ f·exp(−2π² g·U·g)·exp(2πi g·r), summed over the atoms. Here g is the reciprocal vector of length 1/d, r an atom's place, U its tensor of mean square displacements, and f its scattering strength. For X-rays f starts at the atomic number and falls with sin θ/λ, and for neutrons it's a fixed length, which doesn't grow with the atomic number. Both come from standard tables for neutral, natural atoms. The wavelength is set to λ = 1.5406 Å (copper Kα₁) throughout.

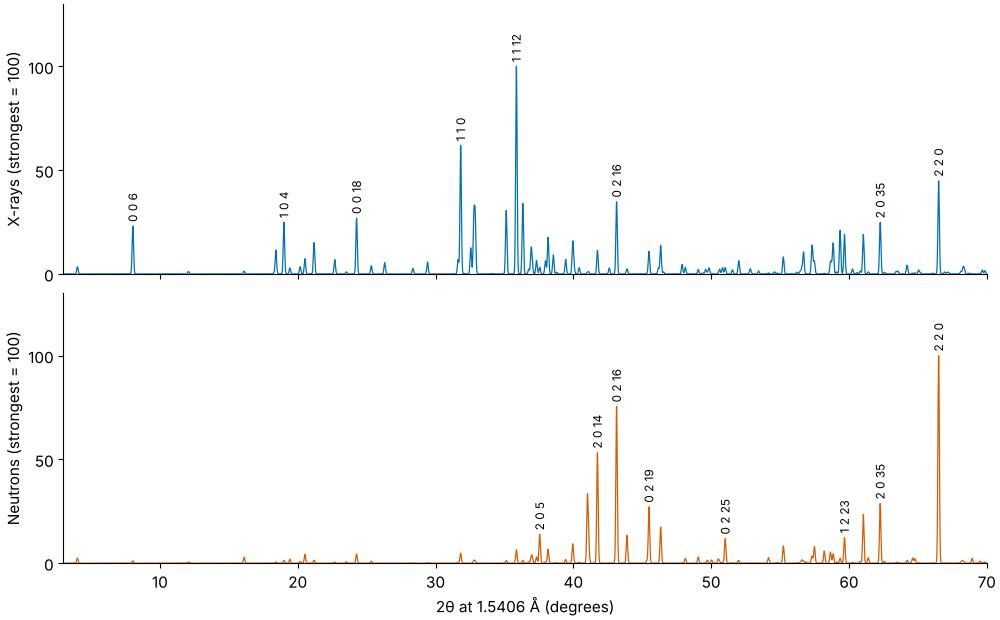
The calculated powder pattern of S1, for X-rays (top) and neutrons (bottom). Lines are given a full width of 0.12°, and some strong peaks are labelled, in the conventional cell of S1, by the reflection that adds the most at their top.

## Polymorph S1

DFT's static cell, in R3m, has a = 5.601, b = 5.601 and c = 65.564 Å, with α = 90.0°, β = 90.0° and γ = 120.0°. The thermal strain comes from the learned potential's phonons in twelve strained cells. To first order it is the elastic compliance times Σ E·γ/V, where E is a mode's energy with its zero-point part, γ its Grüneisen tensor and V the volume. At 300 K that gives 0.33%, 0.33% and 0.60% along a, b and c. The cell then has a = 5.619, b = 5.619 and c = 65.958 Å, with α = 90.0°, β = 90.0° and γ = 120.0°, which is 1.3% larger in volume. The fractional coordinates are left as DFT's.

### Thermal motion

An atom of mass m has U = Σ E·e·e*/(m·ω²), averaged over the mesh's wave vectors and summed over the branches, where E is a mode's energy with its zero-point part and e the atom's part of its eigenvector. These come from the learned potential's harmonic phonons, on a mesh of 10×10×2. A finite mesh misses a little of the longest waves' motion. At 300 K the distinct sites have the following, in Å², with B = 8π²U for the mean.

| Element and Wyckoff letter | x | y | z | Least U | Middle | Greatest | Mean U | B |
| --- | --- | --- | --- | --- | --- | --- | --- | --- |
| O a | 0.3333 | 0.6667 | 0.8097 | 0.0037 | 0.0037 | 0.0044 | 0.0040 | 0.31 |
| O a | 0.3333 | 0.6667 | 0.9818 | 0.0036 | 0.0036 | 0.0041 | 0.0038 | 0.30 |
| O b | 0.8462 | 0.1538 | 0.8103 | 0.0032 | 0.0038 | 0.0041 | 0.0037 | 0.29 |
| O b | 0.8565 | 0.1435 | 0.6789 | 0.0031 | 0.0039 | 0.0110 | 0.0060 | 0.47 |
| O b | 0.3161 | 0.1580 | 0.9810 | 0.0031 | 0.0036 | 0.0054 | 0.0040 | 0.32 |
| O a | 0.0000 | 0.0000 | 0.9509 | 0.0035 | 0.0039 | 0.0039 | 0.0037 | 0.29 |
| O b | 0.5133 | 0.0266 | 0.7803 | 0.0034 | 0.0034 | 0.0041 | 0.0036 | 0.29 |
| O b | 0.1458 | 0.8542 | 0.8467 | 0.0038 | 0.0045 | 0.0124 | 0.0069 | 0.55 |
| O a | 0.6667 | 0.3333 | 0.9101 | 0.0036 | 0.0040 | 0.0040 | 0.0039 | 0.31 |
| O b | 0.8151 | 0.6303 | 0.7420 | 0.0033 | 0.0040 | 0.0041 | 0.0038 | 0.30 |
| O b | 0.6500 | 0.8250 | 0.7102 | 0.0031 | 0.0036 | 0.0059 | 0.0042 | 0.33 |
| O b | 0.3463 | 0.1732 | 0.8797 | 0.0033 | 0.0038 | 0.0052 | 0.0041 | 0.32 |
| O b | 0.4826 | 0.9651 | 0.9492 | 0.0033 | 0.0039 | 0.0041 | 0.0038 | 0.30 |
| O a | 0.0000 | 0.0000 | 0.7794 | 0.0036 | 0.0037 | 0.0037 | 0.0037 | 0.29 |
| O b | 0.6315 | 0.8157 | 0.9120 | 0.0033 | 0.0040 | 0.0042 | 0.0039 | 0.30 |
| O a | 0.3333 | 0.6667 | 0.7397 | 0.0039 | 0.0040 | 0.0040 | 0.0040 | 0.31 |
| O a | 0.3333 | 0.6667 | 0.8800 | 0.0038 | 0.0038 | 0.0045 | 0.0040 | 0.32 |
| O a | 0.6667 | 0.3333 | 0.7093 | 0.0037 | 0.0037 | 0.0044 | 0.0040 | 0.31 |
| Co b | 0.1667 | 0.8333 | 0.9665 | 0.0022 | 0.0024 | 0.0027 | 0.0024 | 0.19 |
| Co a | 0.6667 | 0.3333 | 0.7982 | 0.0022 | 0.0022 | 0.0027 | 0.0024 | 0.19 |
| Co b | 0.0032 | 0.5016 | 0.7247 | 0.0022 | 0.0025 | 0.0029 | 0.0025 | 0.20 |
| Co b | 0.0037 | 0.5019 | 0.8947 | 0.0023 | 0.0025 | 0.0029 | 0.0025 | 0.20 |
| Co a | 0.0000 | 0.0000 | 0.6978 | 0.0024 | 0.0026 | 0.0026 | 0.0025 | 0.20 |
| Co a | 0.0000 | 0.0000 | 0.9215 | 0.0036 | 0.0036 | 0.0042 | 0.0038 | 0.30 |
| Co b | 0.1661 | 0.8339 | 0.7941 | 0.0022 | 0.0022 | 0.0030 | 0.0025 | 0.20 |
| Co a | 0.6667 | 0.3333 | 0.9393 | 0.0037 | 0.0037 | 0.0040 | 0.0038 | 0.30 |
| Co a | 0.6667 | 0.3333 | 0.7605 | 0.0024 | 0.0028 | 0.0028 | 0.0026 | 0.21 |
| Co a | 0.6667 | 0.3333 | 0.9933 | 0.0024 | 0.0026 | 0.0026 | 0.0025 | 0.20 |
| Co a | 0.0000 | 0.0000 | 0.8289 | 0.0023 | 0.0030 | 0.0030 | 0.0028 | 0.22 |
| Co a | 0.0000 | 0.0000 | 0.7510 | 0.0037 | 0.0037 | 0.0039 | 0.0038 | 0.30 |
| Co a | 0.3333 | 0.6667 | 0.9307 | 0.0024 | 0.0025 | 0.0025 | 0.0025 | 0.20 |
| Co a | 0.3333 | 0.6667 | 0.8412 | 0.0042 | 0.0042 | 0.0128 | 0.0071 | 0.56 |
| Co a | 0.0000 | 0.0000 | 0.8663 | 0.0025 | 0.0028 | 0.0028 | 0.0027 | 0.21 |
| Co a | 0.6667 | 0.3333 | 0.6792 | 0.0037 | 0.0037 | 0.0043 | 0.0039 | 0.30 |
| Pb a | 0.3333 | 0.6667 | 0.6791 | 0.0071 | 0.0099 | 0.0099 | 0.0090 | 0.71 |
| Pb a | 0.6667 | 0.3333 | 0.8512 | 0.0051 | 0.0098 | 0.0098 | 0.0082 | 0.65 |

| T (K) | Mean U of O | Mean U of Co | Mean U of Pb |
| --- | --- | --- | --- |
| 0 | 0.0024 | 0.0011 | 0.0012 |
| 100 | 0.0027 | 0.0014 | 0.0030 |
| 200 | 0.0034 | 0.0021 | 0.0058 |
| 300 | 0.0043 | 0.0029 | 0.0086 |
| 400 | 0.0053 | 0.0038 | 0.0114 |
| 600 | 0.0075 | 0.0055 | 0.0171 |
| 900 | 0.0109 | 0.0082 | 0.0256 |

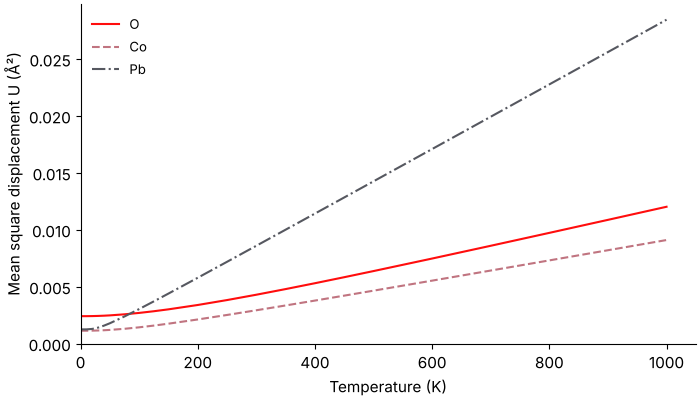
The harmonic mean square displacement along one direction in S1, averaged over directions and over each element's atoms. What remains at 0 K is zero-point motion.

### The strongest X-ray line, worked through

For 1 1 12, d = 2.5017 Å, so 2θ = 35.87° and sin θ/λ = 0.1999 per Å. Each element's sum is over its atoms in the calculated cell of 64, and holds their phases and thermal factors.

| Element | f (electrons) | Sum, real part | Imaginary part |
| --- | --- | --- | --- |
| O | 5.62 | −1.088 | −1.696 |
| Co | 21.09 | 5.998 | 7.035 |
| Pb | 69.49 | 0.790 | 1.730 |

Adding f times each sum gives |F| = 312.8 electrons. The line's strength is |F|² times the number of equivalent reflections, 12, times the Lorentz and polarisation factor (1 + cos²2θ)/(sin²θ·cos θ) = 18.4. Neutrons have the same form without the factor 1 + cos²2θ.

### Lines

From 2θ = 3.1° to 70°, 102 distinct reflections reach 1% of the strongest for X-rays or for neutrons. Reflections that overlap are listed apart.

| h k l | d (Å) | 2θ (°) | Equivalents | X-ray F (electrons) | X-ray strength (strongest = 100) | Neutron F (fm) | Neutron strength (strongest = 100) |
| --- | --- | --- | --- | --- | --- | --- | --- |
| 0 0 3 | 21.9861 | 4.02 | 2 | 15.1 | 3.5 | 5.0 | 2.4 |
| 0 0 6 | 10.9930 | 8.04 | 2 | 78.4 | 23.0 | 6.8 | 1.1 |
| 0 0 9 | 7.3287 | 12.07 | 2 | 26.7 | 1.2 | 7.6 | 0.6 |
| 0 0 12 | 5.4965 | 16.11 | 2 | 38.3 | 1.3 | 21.6 | 2.8 |
| 0 1 2 | 4.8143 | 18.41 | 6 | 74.4 | 11.6 | 6.4 | 0.6 |
| 1 0 4 | 4.6674 | 19.00 | 6 | 112.7 | 24.9 | 9.9 | 1.3 |
| 0 1 5 | 4.5657 | 19.43 | 6 | 39.1 | 2.9 | 12.3 | 1.9 |
| 0 0 15 | 4.3972 | 20.18 | 2 | 77.2 | 3.4 | 14.1 | 0.8 |
| 1 0 7 | 4.3238 | 20.52 | 6 | 66.5 | 7.4 | 19.5 | 4.3 |
| 0 1 8 | 4.1909 | 21.18 | 6 | 98.2 | 15.1 | 11.5 | 1.4 |
| 1 0 10 | 3.9159 | 22.69 | 6 | 71.4 | 6.9 | 7.8 | 0.6 |
| 0 0 18 | 3.6643 | 24.27 | 2 | 261.4 | 26.9 | 40.5 | 4.4 |
| 1 0 13 | 3.5121 | 25.34 | 6 | 60.6 | 4.0 | 11.6 | 1.0 |
| 0 1 14 | 3.3849 | 26.31 | 6 | 74.1 | 5.5 | 3.3 | 0.1 |
| 1 0 16 | 3.1455 | 28.35 | 6 | 52.4 | 2.3 | 2.4 | 0.0 |
| 0 1 17 | 3.0337 | 29.42 | 6 | 85.8 | 5.8 | 6.9 | 0.3 |
| 1 0 19 | 2.8261 | 31.63 | 6 | 101.7 | 6.9 | 8.9 | 0.4 |
| 1 1 0 | 2.8096 | 31.82 | 6 | 305.6 | 61.9 | 31.4 | 4.8 |
| 0 0 24 | 2.7483 | 32.55 | 2 | 244.4 | 12.6 | 4.0 | 0.0 |
| 0 1 20 | 2.7301 | 32.78 | 6 | 205.3 | 26.2 | 16.9 | 1.3 |
| 1 1 6 | 2.7221 | 32.88 | 12 | 146.7 | 26.6 | 10.3 | 1.0 |
| 1 0 22 | 2.5526 | 35.13 | 6 | 238.8 | 30.5 | 17.4 | 1.2 |
| 1 1 12 | 2.5017 | 35.87 | 12 | 312.8 | 100.0 | 28.8 | 6.5 |
| 0 1 23 | 2.4707 | 36.33 | 6 | 261.7 | 34.0 | 18.4 | 1.3 |
| 0 0 27 | 2.4429 | 36.76 | 2 | 119.4 | 2.3 | 23.0 | 0.7 |
| 0 2 1 | 2.4316 | 36.94 | 6 | 154.1 | 11.4 | 27.1 | 2.7 |
| 2 0 2 | 2.4266 | 37.02 | 6 | 96.1 | 4.4 | 27.0 | 2.7 |
| 0 2 4 | 2.4071 | 37.33 | 6 | 118.0 | 6.5 | 28.6 | 2.9 |
| 2 0 5 | 2.3928 | 37.56 | 6 | 83.1 | 3.2 | 62.2 | 13.8 |
| 1 1 15 | 2.3676 | 37.97 | 12 | 84.1 | 6.4 | 9.6 | 0.6 |
| 0 2 7 | 2.3559 | 38.17 | 6 | 198.9 | 17.6 | 44.0 | 6.7 |
| 2 0 8 | 2.3337 | 38.55 | 6 | 145.3 | 9.2 | 3.0 | 0.0 |
| 0 2 10 | 2.2828 | 39.44 | 6 | 130.5 | 7.1 | 23.0 | 1.7 |
| 2 0 11 | 2.2546 | 39.95 | 6 | 195.4 | 15.4 | 53.9 | 9.3 |
| 0 1 26 | 2.2495 | 40.05 | 6 | 88.7 | 3.1 | 9.7 | 0.3 |
| 1 1 18 | 2.2297 | 40.42 | 12 | 62.0 | 3.0 | 8.2 | 0.4 |
| 0 0 30 | 2.1986 | 41.02 | 2 | 69.3 | 0.6 | 174.8 | 31.1 |
| 0 2 13 | 2.1940 | 41.11 | 6 | 50.6 | 1.0 | 58.8 | 10.5 |
| 2 0 14 | 2.1619 | 41.75 | 6 | 175.7 | 11.3 | 134.2 | 53.2 |
| 1 0 28 | 2.1203 | 42.61 | 6 | 89.9 | 2.8 | 7.8 | 0.2 |
| 0 2 16 | 2.0954 | 43.14 | 6 | 316.7 | 34.0 | 164.4 | 75.4 |
| 2 0 17 | 2.0614 | 43.89 | 6 | 70.0 | 1.6 | 70.2 | 13.3 |
| 0 0 33 | 1.9987 | 45.34 | 2 | 52.8 | 0.3 | 37.3 | 1.2 |
| 0 2 19 | 1.9925 | 45.49 | 6 | 190.4 | 10.9 | 103.3 | 27.1 |
| 1 1 24 | 1.9646 | 46.17 | 12 | 70.5 | 2.9 | 2.1 | 0.0 |
| 2 0 20 | 1.9580 | 46.33 | 6 | 218.1 | 13.7 | 84.0 | 17.4 |
| 1 0 31 | 1.9495 | 46.55 | 6 | 59.7 | 1.0 | 5.3 | 0.1 |
| 0 1 32 | 1.8980 | 47.89 | 6 | 131.3 | 4.6 | 7.6 | 0.1 |
| 0 2 22 | 1.8893 | 48.12 | 6 | 109.9 | 3.2 | 31.6 | 2.3 |
| 2 0 23 | 1.8554 | 49.06 | 6 | 92.9 | 2.2 | 36.7 | 3.0 |
| 1 2 2 | 1.8365 | 49.60 | 12 | 65.7 | 2.1 | 6.3 | 0.2 |
| 0 0 36 | 1.8322 | 49.72 | 2 | 83.9 | 0.6 | 43.5 | 1.4 |
| 2 1 4 | 1.8280 | 49.84 | 12 | 77.4 | 2.9 | 5.5 | 0.1 |
| 1 2 5 | 1.8217 | 50.03 | 12 | 20.8 | 0.2 | 18.9 | 1.5 |
| 2 1 7 | 1.8053 | 50.52 | 12 | 24.1 | 0.3 | 21.5 | 2.0 |
| 1 0 34 | 1.8020 | 50.61 | 6 | 98.0 | 2.3 | 16.8 | 0.6 |
| 1 2 8 | 1.7952 | 50.82 | 12 | 80.5 | 3.0 | 9.4 | 0.4 |
| 0 2 25 | 1.7887 | 51.02 | 6 | 114.6 | 3.0 | 75.1 | 11.8 |
| 2 1 10 | 1.7717 | 51.54 | 12 | 66.1 | 2.0 | 6.9 | 0.2 |
| 0 1 35 | 1.7574 | 51.99 | 6 | 153.9 | 5.3 | 20.8 | 0.9 |
| 2 0 26 | 1.7560 | 52.04 | 6 | 79.6 | 1.4 | 7.4 | 0.1 |
| 1 1 30 | 1.7315 | 52.83 | 12 | 74.0 | 2.3 | 0.4 | 0.0 |
| 1 2 14 | 1.7134 | 53.43 | 12 | 58.9 | 1.4 | 5.1 | 0.1 |
| 0 2 28 | 1.6925 | 54.15 | 6 | 44.8 | 0.4 | 31.6 | 1.9 |
| 2 1 16 | 1.6797 | 54.59 | 12 | 50.9 | 1.0 | 3.0 | 0.0 |
| 1 2 17 | 1.6620 | 55.22 | 12 | 72.3 | 2.0 | 17.3 | 1.1 |
| 2 0 29 | 1.6616 | 55.24 | 6 | 179.8 | 6.3 | 62.7 | 7.2 |
| 1 1 33 | 1.6287 | 56.45 | 12 | 58.7 | 1.3 | 10.3 | 0.4 |
| 2 1 19 | 1.6253 | 56.58 | 12 | 87.2 | 2.8 | 20.7 | 1.5 |
| 3 0 0 | 1.6221 | 56.70 | 6 | 239.4 | 10.5 | 23.4 | 1.0 |
| 1 2 20 | 1.6064 | 57.31 | 12 | 175.8 | 11.0 | 29.7 | 3.1 |
| 0 3 6 | 1.6048 | 57.37 | 6 | 130.3 | 3.0 | 18.6 | 0.6 |
| 3 0 6 | 1.6048 | 57.37 | 6 | 112.5 | 2.2 | 4.5 | 0.0 |
| 0 2 31 | 1.6017 | 57.49 | 6 | 181.9 | 5.9 | 68.2 | 8.1 |
| 0 3 9 | 1.5838 | 58.20 | 6 | 37.0 | 0.2 | 42.3 | 3.0 |
| 3 0 9 | 1.5838 | 58.20 | 6 | 16.4 | 0.0 | 40.8 | 2.8 |
| 2 0 32 | 1.5727 | 58.65 | 6 | 178.0 | 5.4 | 56.1 | 5.3 |
| 0 0 42 | 1.5704 | 58.75 | 2 | 255.5 | 3.7 | 22.8 | 0.3 |
| 2 1 22 | 1.5678 | 58.86 | 12 | 208.3 | 14.6 | 36.8 | 4.5 |
| 0 3 12 | 1.5558 | 59.35 | 6 | 255.2 | 10.7 | 31.4 | 1.6 |
| 3 0 12 | 1.5558 | 59.35 | 6 | 250.0 | 10.3 | 20.7 | 0.7 |
| 1 2 23 | 1.5482 | 59.67 | 12 | 242.2 | 19.1 | 61.5 | 12.4 |
| 1 1 36 | 1.5347 | 60.25 | 12 | 86.5 | 2.4 | 11.4 | 0.4 |
| 0 2 34 | 1.5169 | 61.04 | 6 | 350.9 | 19.0 | 121.8 | 23.4 |
| 2 1 25 | 1.5089 | 61.40 | 12 | 56.8 | 1.0 | 28.8 | 2.6 |
| 2 0 35 | 1.4899 | 62.26 | 6 | 400.6 | 23.7 | 136.4 | 28.5 |
| 1 2 26 | 1.4891 | 62.30 | 12 | 68.5 | 1.4 | 9.1 | 0.3 |
| 0 0 45 | 1.4657 | 63.41 | 2 | 152.9 | 1.1 | 23.2 | 0.3 |
| 1 0 43 | 1.4630 | 63.54 | 6 | 99.0 | 1.4 | 16.6 | 0.4 |
| 2 1 28 | 1.4497 | 64.19 | 12 | 77.8 | 1.7 | 1.7 | 0.0 |
| 1 1 39 | 1.4490 | 64.23 | 12 | 101.3 | 2.8 | 21.4 | 1.3 |
| 3 0 21 | 1.4413 | 64.61 | 6 | 44.9 | 0.3 | 32.8 | 1.6 |
| 0 2 37 | 1.4380 | 64.78 | 6 | 63.9 | 0.6 | 38.8 | 2.2 |
| 0 1 44 | 1.4326 | 65.05 | 6 | 119.0 | 1.9 | 11.5 | 0.2 |
| 2 2 0 | 1.4048 | 66.50 | 6 | 591.2 | 44.8 | 267.8 | 100.0 |
| 1 0 46 | 1.3754 | 68.12 | 6 | 97.0 | 1.1 | 11.1 | 0.2 |
| 0 0 48 | 1.3741 | 68.19 | 2 | 99.5 | 0.4 | 48.4 | 1.1 |
| 1 2 32 | 1.3724 | 68.29 | 12 | 115.3 | 3.2 | 18.1 | 0.9 |
| 1 1 42 | 1.3708 | 68.38 | 12 | 87.3 | 1.8 | 10.7 | 0.3 |
| 2 2 12 | 1.3611 | 68.94 | 12 | 26.5 | 0.2 | 29.4 | 2.3 |
| 0 1 47 | 1.3484 | 69.68 | 6 | 95.1 | 1.1 | 10.6 | 0.1 |
| 1 3 4 | 1.3452 | 69.87 | 12 | 82.0 | 1.6 | 15.0 | 0.6 |

## Limits

As a test, six supercells were drawn from the harmonic phonons' own distribution of displacements, with zero-point motion. This is the rms force that the harmonic constants miss in them, as a share of the whole, at the first of 100, 300 and 600 K where it passes 40%. The test's supercell is smaller than the phonons', and has harmonic constants of its own. A large share need not shift an element's mean frequency much.

| T (K) | All atoms of S1 | O | Co | Pb |
| --- | --- | --- | --- | --- |
| 600 | 26% | 26% | 25% | 50% |

Texture, absorption, anomalous scattering and diffuse scattering are left out. The neutron pattern is the nuclei's alone, with no magnetic lines. For Pb in S1 50% of the rms force isn't harmonic at 600 K, so that element's motion is rough from there. No separate long-range electric term is added to the phonons, so the splitting of longitudinal from transverse optical modes is missing at Γ and rough near it. Fluorescence from Co would raise the background at this wavelength (copper Kα₁).


DFT did not finish relaxing S1, so its peaks' angles, and their shifts in the learned potential's cell, are for a cell that isn't
  at DFT's minimum.